# The electronic properties of each polymorph of LiSn2Pd2Cl9

The nominal charges in LiSn2Pd2Cl9 are Li +1, Sn +2, Pd +2 and Cl -1. A search with a learned interatomic potential found its low states, of which a few were chosen to stand for the rest. The states were relaxed in DFT (VASP 6.6.1, r²SCAN+rVV10, PAW, a cutoff of 600 eV, no spin-orbit coupling and no U), keeping their symmetry. They were picked by the potential's energies, as the lowest states of the close polymorphs and of some unlike ones, so some low states are left out. The relaxations used a coarser k-mesh than the final energies and bands. Spins started parallel, so other magnetic orders weren't tried here. A structure is given by its space group, its conventional cell in Å and degrees, and one atom of each site, with its Wyckoff position and fractional coordinates. Wave vectors and meshes refer to the primitive cell that was calculated, which isn't always the one printed. An atom's neighbours are those within 1.2 times the distance of its nearest, with each distance scaled by the two atoms' covalent radii, and any within the sum of those radii.

The states, with their space group (at a looser tolerance than in the listed structures), their energy in meV per atom above the lowest in DFT and in the learned potential, their volume in Å³/atom, and their r²SCAN+rVV10 gap in eV:
S1 (an ordered state), P1: 0.0, 0.0, 26.30, 1.39 (3.50 in the hybrid)
S3 (an ordered state), P1: +2.8, +3.6, 26.58, 1.11 (3.17 in the hybrid)
S2 (an ordered state), P1: +3.6, +3.5, 26.43, 1.38 (3.46 in the hybrid)
S4 (an ordered state), P1: +4.0, +4.2, 26.43, 1.31 (3.39 in the hybrid)
S6 (an ordered state), P1: +4.3, +4.5, 26.53, 1.24 (3.34 in the hybrid)
S5 (an ordered state), P1: +4.9, +4.4, 26.88, 1.28 (3.39 in the hybrid)
S7 (an ordered state), P1: +5.1, +4.6, 26.47, 1.34 (3.44 in the hybrid)
S8 (an ordered state), P1: +5.6, +5.2, 26.54, 1.42 (3.49 in the hybrid)
S10 (an ordered state), P1: +6.2, +6.0, 26.86, 1.39 (3.46 in the hybrid)
S9 (an ordered state of polymorph S10), P1: +6.4, +5.9, 27.04, 1.38 (3.45 in the hybrid)
S44 (an ordered state), P1: +9.8, +10.6, 25.10, 1.58 (3.73 in the hybrid)
S111 (an ordered state), C2: +9.9, +17.4, 24.20, 1.40 (3.56 in the hybrid)
S157 (an ordered state), P1: +19.4, +19.1, 26.07, 1.55 (3.57 in the hybrid)
The hybrid's share of exact exchange is 1/ε∞. For S44, S111, S157, S9, S10, S3, S2, S4, S7, S5, S6 and S8 it was taken from another low structure's ε∞. Any other ordering takes its framework's.

The polymorphs in DFT, with the static energy of the lowest state calculated for each, in meV per atom above the lowest of all and then against the competing mixture:
S1: 0.0, +60.3
S3: +2.8, +63.1
S2: +3.6, +64.0
S4: +4.0, +64.3
S6: +4.3, +64.6
S5: +4.9, +65.3
S7: +5.1, +65.5
S8: +5.6, +66.0
S10: +6.2, +66.5
S44: +9.8, +70.1
S111: +9.9, +70.2
S157: +19.4, +79.7
In static DFT LiSn2Pd2Cl9 lies 60.3 meV/atom above SnPd3, PdCl2, Li2SnCl6 and SnCl4, which are DFT's lowest mixture of the solids that the potential put in a mixture at any temperature. With the potential's free energies shifted by DFT, the lowest polymorph with DFT and its free energy above the products in meV per atom are S1 at +59.7 at 100 K, S1 at +58.5 at 300 K, S1 at +74.4 at 450 K, S1 at +106.2 at 600 K and S1 at +176.1 at 900 K. On that basis, at 100 and 300 K LiSn2Pd2Cl9 is unstable, and would split into Li2SnCl6, PdCl2, SnCl4 and SnPd3; at 450 K it is unstable, and would split into LiCl, PdCl2, Sn2Pd13 and SnCl4 gas; at 600 and 900 K it is unstable, and would split into LiCl, Pd and SnCl4 gas.

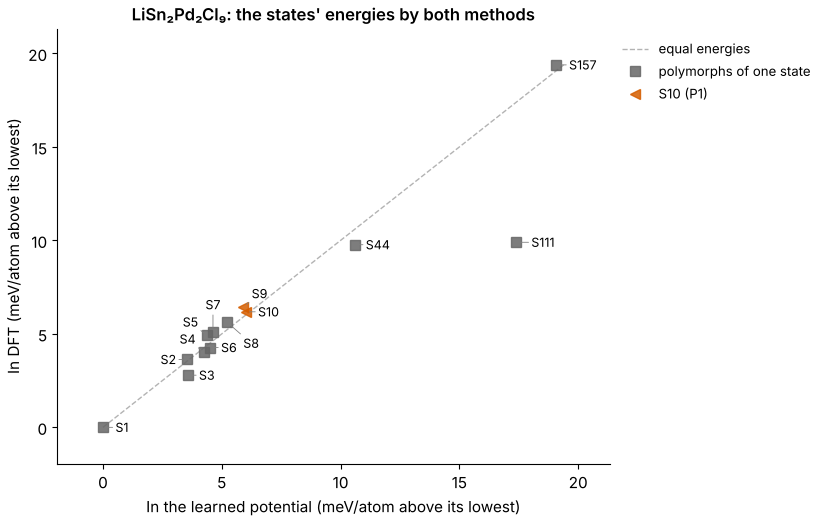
The static energies of the 13 states relaxed in r²SCAN+rVV10 against the learned potential's, by polymorph. Both put S1 lowest. After a common shift the two differ by 2.1 meV/atom, as a root mean square.

## Each polymorph's properties

The polymorphs' properties are for static structures, with no thermal expansion and no shift of the gap by vibrations.

Polymorph S1, which is taken as one ordered structure:
volume: 26.30 Å³/atom
r²SCAN+rVV10 gap: 1.388 eV
r²SCAN+rVV10 direct gap: 1.430 eV
gap in the hybrid: 3.501 eV
mean inverse hole mass: 0.46 per electron mass
mean inverse electron mass: 0.41 per electron mass
framework's ε∞: 3.77

Polymorph S3, which is taken as one ordered structure:
volume: 26.58 Å³/atom
r²SCAN+rVV10 gap: 1.111 eV
r²SCAN+rVV10 direct gap: 1.122 eV
gap in the hybrid: 3.166 eV
mean inverse hole mass: 0.49 per electron mass
mean inverse electron mass: 0.43 per electron mass

Polymorph S2, which is taken as one ordered structure:
volume: 26.43 Å³/atom
r²SCAN+rVV10 gap: 1.375 eV
r²SCAN+rVV10 direct gap: 1.375 eV
gap in the hybrid: 3.463 eV
mean inverse hole mass: 0.40 per electron mass
mean inverse electron mass: 0.40 per electron mass

Polymorph S4, which is taken as one ordered structure:
volume: 26.43 Å³/atom
r²SCAN+rVV10 gap: 1.306 eV
r²SCAN+rVV10 direct gap: 1.375 eV
gap in the hybrid: 3.386 eV
mean inverse hole mass: 0.45 per electron mass
mean inverse electron mass: 0.28 per electron mass

Polymorph S6, which is taken as one ordered structure:
volume: 26.53 Å³/atom
r²SCAN+rVV10 gap: 1.236 eV
r²SCAN+rVV10 direct gap: 1.287 eV
gap in the hybrid: 3.338 eV
mean inverse hole mass: 0.46 per electron mass
mean inverse electron mass: 0.27 per electron mass

Polymorph S5, which is taken as one ordered structure:
volume: 26.88 Å³/atom
r²SCAN+rVV10 gap: 1.284 eV
r²SCAN+rVV10 direct gap: 1.349 eV
gap in the hybrid: 3.386 eV
mean inverse hole mass: 0.43 per electron mass
mean inverse electron mass: 0.13 per electron mass

Polymorph S7, which is taken as one ordered structure:
volume: 26.47 Å³/atom
r²SCAN+rVV10 gap: 1.345 eV
r²SCAN+rVV10 direct gap: 1.395 eV
gap in the hybrid: 3.445 eV
mean inverse hole mass: 0.42 per electron mass
mean inverse electron mass: 0.37 per electron mass

Polymorph S8, which is taken as one ordered structure:
volume: 26.54 Å³/atom
r²SCAN+rVV10 gap: 1.422 eV
r²SCAN+rVV10 direct gap: 1.422 eV
gap in the hybrid: 3.488 eV
mean inverse hole mass: 0.39 per electron mass
mean inverse electron mass: 0.42 per electron mass

Polymorph S10, which is taken as one ordered structure:
volume: 26.86 Å³/atom
r²SCAN+rVV10 gap: 1.390 eV
r²SCAN+rVV10 direct gap: 1.397 eV
gap in the hybrid: 3.459 eV
mean inverse hole mass: 0.45 per electron mass
mean inverse electron mass: 0.40 per electron mass

Polymorph S44, which is taken as one ordered structure:
volume: 25.10 Å³/atom
r²SCAN+rVV10 gap: 1.578 eV
r²SCAN+rVV10 direct gap: 1.683 eV
gap in the hybrid: 3.728 eV
mean inverse hole mass: 0.36 per electron mass
mean inverse electron mass: 0.57 per electron mass

Polymorph S111, which is taken as one ordered structure:
volume: 24.20 Å³/atom
r²SCAN+rVV10 gap: 1.403 eV
r²SCAN+rVV10 direct gap: 1.404 eV
gap in the hybrid: 3.562 eV
mean inverse hole mass: 0.20 per electron mass
mean inverse electron mass: 1.27 per electron mass

Polymorph S157, which is taken as one ordered structure:
volume: 26.07 Å³/atom
r²SCAN+rVV10 gap: 1.548 eV
r²SCAN+rVV10 direct gap: 1.655 eV
gap in the hybrid: 3.568 eV
mean inverse hole mass: 0.27 per electron mass
mean inverse electron mass: 0.55 per electron mass

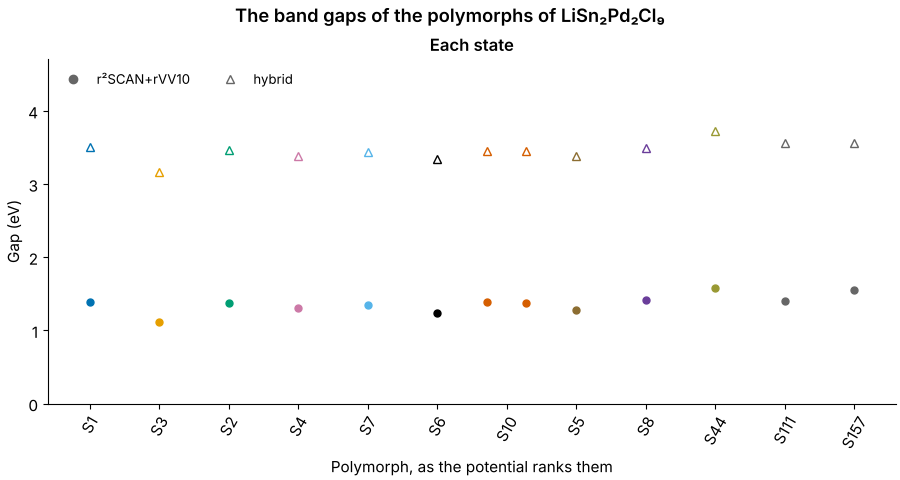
The gaps of each polymorph's states that have DFT, with the hybrid's as triangles; in r²SCAN+rVV10 S1 has 1.39 eV.

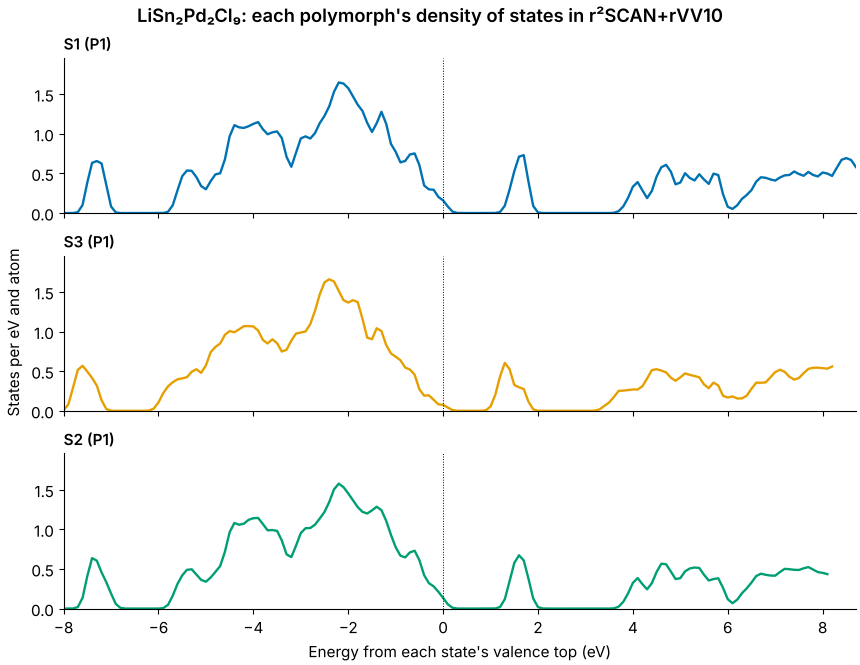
The density of states of S1, S3 and S2, the lowest 3 polymorphs in the potential at 300 K that have DFT. Each state's valence top is put at 0, and each is smeared by 0.1 eV.
